# The vibrations of Zr5Po4F12

The nominal charges in Zr5Po4F12 are Zr +4, Po -2 and F -1. These are the harmonic vibrations of its low states, in the open learned potential PET-MAD (pet-mad-s v1.6.0), an open potential that learned r²SCAN.

## S1, at 0.0 meV/atom

Harmonic phonons, in a supercell of 84 atoms: the mean frequency is 7.11 THz and the highest 18.36 THz.
This small supercell only interpolates most wave vectors, so imaginary modes in it are weak evidence of instability. They came out at q = (0.5, 0.5, 0), 0.39i THz (its cell is too large to follow); q = (0.5, 0, 0), 0.32i THz (its cell is too large to follow).
On the mesh, 0.1% of the modes came out below 0.3i THz. Imaginary modes count as real in what follows.
The zero-point energy is 44.1 meV/atom. The vibrational free energy is -2.9 meV/atom at 300 K and -279.3 at 900 K, with entropies of 3.53 and 6.65 k per atom.

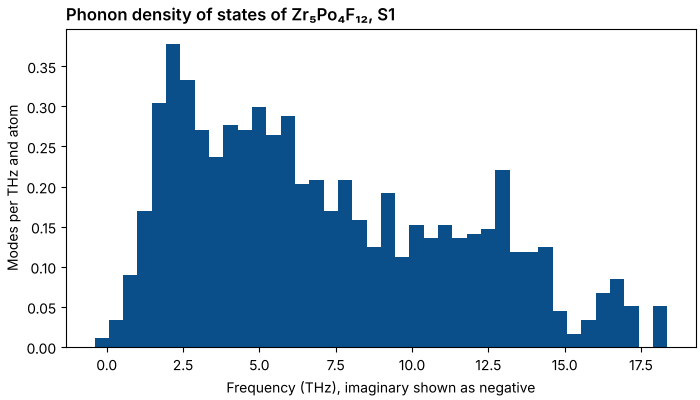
The harmonic phonon density of states of S1, from a supercell of 84 atoms in the learned potential. The mean frequency is 7.11 THz and the highest 18.36 THz.
